# Phonon polaritons: Np4P3Cl7, polymorph S3

The nominal charges in Np4P3Cl7 are Np +4, P -3 and Cl -1.

The modes are from r²SCAN+rVV10 with a Hubbard U of 3.03 eV on Np, and the response to a field from HSE06, in our DFT code. The log of the vibrations tells of the spins and the U.

Light and a polar vibration of the same frequency mix into a phonon polariton. Its wave vector is k = 2πν√ε(ν), where ε(ν) is ε∞ plus each mode's S/(ν₀² − ν²). The strengths S follow from the Born charges and the modes, and are printed in the log of the infrared spectrum.

With ε∞ of 8.505, 5.698 and 4.429 along x, y and z, and without damping, these give the following. A dash marks a negative permittivity, at which no wave travels. Only the diagonal is used, which is approximate in a crystal of this low symmetry.

| cm⁻¹ | ε xx | ε yy | ε zz | k/2π along x, y, z's fields (cm⁻¹) |
| --- | --- | --- | --- | --- |
| 10.4 | 16.19 | 16.14 | 8.21 | 42 42 30 |
| 20.4 | 16.14 | 16.71 | 8.60 | 82 83 60 |
| 30.4 | 16.52 | 18.14 | 12.71 | 124 129 108 |
| 40.4 | 16.79 | 20.77 | 6.88 | 166 184 106 |
| 50.4 | 17.57 | 22.80 | 7.73 | 211 241 140 |
| 60.4 | 20.72 | 53.81 | 8.42 | 275 443 175 |
| 70.4 | 19.30 | 7.36 | 9.04 | 309 191 212 |
| 80.4 | 13.57 | -20.23 | -18.46 | 296 – – |
| 90.4 | -43.24 | 2.26 | 5.71 | – 136 216 |
| 100.4 | 16.91 | 23.99 | 9.14 | 413 492 304 |
| 110.4 | 18.68 | -10.83 | 6.77 | 477 – 287 |
| 120.4 | 19.47 | 2.94 | 7.11 | 531 207 321 |
| 130.4 | 34.61 | 21.99 | 14.08 | 767 611 489 |
| 140.4 | 29.54 | 9.01 | 7.52 | 763 421 385 |
| 150.4 | 48.69 | 2.58 | 10.88 | 1049 242 496 |
| 160.4 | 70.96 | -36.15 | 6.79 | 1351 – 418 |
| 170.4 | -68.81 | -22.17 | -191.02 | – – – |
| 180.4 | -15.80 | 61.40 | 79.95 | – 1414 1613 |
| 190.4 | 0.36 | 3.61 | 10.67 | 114 362 622 |
| 200.4 | 8.93 | 413.81 | 2.63 | 599 4077 325 |
| 210.4 | -71.87 | -6.87 | -65.21 | – – – |
| 220.4 | -14.26 | -2.16 | -7.05 | – – – |
| 230.4 | -2.46 | 1.06 | -1.33 | – 237 – |
| 240.4 | -3.96 | -20.50 | -0.73 | – – – |
| 250.4 | 1.67 | 2.52 | 2.72 | 324 397 413 |
| 260.4 | 1.32 | 1.38 | 1.31 | 299 306 298 |
| 270.4 | 3.00 | 2.23 | 2.21 | 468 404 402 |
| 280.4 | -11.88 | 2.63 | 0.81 | – 455 252 |
| 290.4 | 3.90 | 3.07 | 2.36 | 573 508 446 |
| 300.4 | 4.50 | 3.36 | 2.68 | 637 550 492 |
| 310.4 | 4.94 | 3.59 | 2.89 | 690 588 528 |
| 320.4 | 5.29 | 3.79 | 3.06 | 737 624 560 |
| 330.4 | 5.58 | 3.96 | 3.19 | 780 658 590 |
| 340.4 | 5.83 | 4.11 | 3.30 | 822 690 619 |
| 350.4 | 6.04 | 4.23 | 3.40 | 861 721 646 |
| 360.4 | 6.23 | 4.35 | 3.48 | 899 751 672 |
| 370.4 | 6.39 | 4.45 | 3.55 | 936 781 698 |
| 380.4 | 6.54 | 4.54 | 3.61 | 973 811 723 |
| 390.4 | 6.67 | 4.63 | 3.67 | 1008 840 748 |
| 400.4 | 6.79 | 4.70 | 3.72 | 1043 868 772 |
| 410.4 | 6.90 | 4.78 | 3.76 | 1078 897 796 |
| 420.4 | 6.99 | 4.85 | 3.80 | 1112 926 820 |
| 430.4 | 7.09 | 4.93 | 3.84 | 1146 955 844 |
| 440.4 | 7.17 | 5.01 | 3.88 | 1180 986 867 |
| 450.4 | 7.27 | 5.12 | 3.91 | 1214 1020 891 |
| 460.4 | 7.45 | 5.47 | 3.96 | 1257 1077 917 |
| 470.4 | 7.16 | 4.68 | 3.92 | 1259 1018 931 |
| 480.4 | 7.34 | 5.05 | 3.97 | 1301 1080 957 |
| 490.4 | 7.41 | 5.24 | 3.99 | 1335 1123 980 |
| 500.4 | 7.47 | 5.60 | 4.02 | 1368 1184 1003 |
| 510.4 | 3.62 | -80.97 | 3.53 | 971 – 958 |
| 520.4 | 7.57 | 4.48 | 4.05 | 1431 1102 1047 |
| 530.4 | 7.61 | 4.81 | 4.07 | 1463 1163 1069 |
| 540.4 | 7.65 | 4.93 | 4.08 | 1494 1200 1092 |
| 550.4 | 7.68 | 5.01 | 4.10 | 1526 1232 1114 |
| 560.4 | 7.72 | 5.06 | 4.11 | 1557 1261 1136 |
| 570.4 | 7.75 | 5.10 | 4.12 | 1588 1288 1158 |
| 580.4 | 7.78 | 5.13 | 4.13 | 1619 1315 1180 |
| 590.4 | 7.80 | 5.16 | 4.15 | 1649 1342 1202 |
| 600.4 | 7.83 | 5.19 | 4.16 | 1680 1368 1224 |
| 610.4 | 7.85 | 5.21 | 4.17 | 1711 1394 1246 |
| 620.4 | 7.88 | 5.23 | 4.17 | 1741 1419 1268 |
| 630.4 | 7.90 | 5.25 | 4.18 | 1772 1445 1289 |

Where some of the whole tensor's principal values are negative and others positive the crystal is hyperbolic, and guides light on cones. These are the ranges over which the number of negative values stays the same, leaving out those narrower than 3 cm⁻¹:

| From (cm⁻¹) | To (cm⁻¹) | Signs |
| --- | --- | --- |
| 64 | 67 | one principal value negative |
| 106 | 114 | one principal value negative |
| 133 | 137 | one principal value negative |
| 159 | 163 | one principal value negative |
| 201 | 206 | one principal value negative |
| 210 | 214 | all three negative |
| 218 | 221 | all three negative |
| 223 | 227 | all three negative |
| 227 | 231 | two negative |
| 233 | 237 | two negative |
| 242 | 246 | two negative |

A flat face binds a surface polariton near where ε rises through −1, and a small sphere resonates where it rises through −2. Taking each axis as if it were isotropic, and leaving out crossings that lie within 1 cm⁻¹ of a mode with strength along that axis:

| Axis | ε = −1 (cm⁻¹) | ε = −2 (cm⁻¹) |
| --- | --- | --- |
| x | 91, 157, 166, 184, 190, 231, 239, 244 | 91, 157, 166, 183, 189, 231, 238 |
| y | 67, 93, 113, 119, 136, 150, 163, 172, 188, 214, 222, 226, 244 | 66, 93, 113, 119, 136, 149, 163, 188, 213, 221, 225, 243 |
| z | 34, 135, 168, 173, 232, 255 | 135, 168, 172, 228 |

With a break of under 0.5 cm⁻¹ taken as none, the widest band in which ε is under −1 is 216.8–231.2 cm⁻¹ along x, 106.0–113.0 cm⁻¹ along y and 217.7–231.5 cm⁻¹ along z. Such a band can end within 1 cm⁻¹ of a mode, and so at a crossing that the table leaves out.

Along x the end at 231.2 cm⁻¹ is only a weak mode's break. With breaks of under 2 cm⁻¹ passed over, as a little damping would close them, the band goes on to 243.8 cm⁻¹.

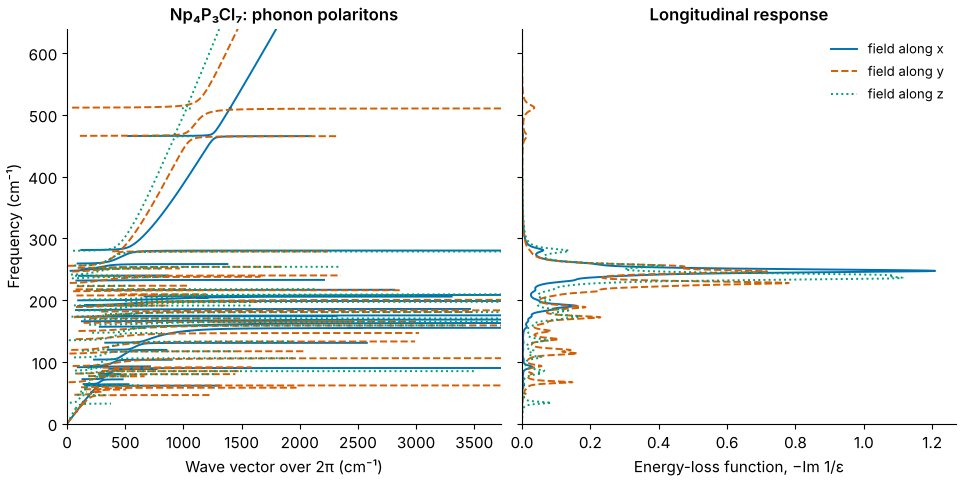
Left: the dispersion of light in polymorph S3 of Np4P3Cl7, without damping, for a field along each Cartesian axis. No wave travels where a curve is missing. Right: the energy-loss function with the assumed widths, which peaks at the longitudinal frequencies.

The widest ranges over which it is hyperbolic without a break, on a grid with steps of 0.11 cm⁻¹, are 227–239, 179–190 and 106–114 cm⁻¹.
